# Compression and biaxial strain: CrGaS3O12, polymorph F1

The nominal charges in CrGaS3O12 are Cr +3, Ga +3, S +6 and O -2.

## Compression and biaxial strain of CrGaS3O12, polymorph F1

The elastic constants hold for small strains. These calculations go further, to see how the crystal stiffens under pressure, which of its bonds give way, and what it would cost to hold it to a substrate. They also follow its gap.

This polymorph has several orderings, and the values are for one of them: F1-1, 34 atoms in R-3, standing for 51% of the weight at 300 K.

### The set-up

The settings and the unstrained structure are those of the elastic constants: VASP with plane waves up to 600 eV and r²SCAN+rVV10 with a Hubbard U of 2.3 eV on Cr's d shell (fitted to HSE06's moment), in a cell of 34 atoms with a 3×3×3 k-mesh. There is no spin–orbit coupling. The spins are in the lowest collinear order that fits this cell. A larger cell may hold a lower one. Normal stresses first have the finite basis's offset taken off, which the strained cells put at 0.540 GPa, with tension positive, times the unstrained volume over the cell's own. The unstrained cell keeps a stress of -0.089 -0.089 0.027 0.000 0.000 0.000 GPa, with tension positive and in the order xx, yy, zz, yz, xz, xy. All pressures, stresses and energies here are counted from the unstrained cell's. A gap is the least over the k-mesh and the two k-points at which an earlier k-mesh had its band edges, so an edge that moved elsewhere, or to another k-point that was equivalent before the strain, would be missed. That earlier run had no U, so the true gap may be smaller even at rest. The k-points are in the calculated cell's reciprocal vectors. A relaxation starts from a guess in the open learned potential PET-OMat, as far as that stays near the start, and DFT takes it to forces under 10 meV/Å, or 20 after eight points. One that doesn't get there may end by repeating its best geometry. For each point the listings have VASP's last cycle, its energy in eV and its stress, and then the largest force. The stress is in kbar, in the order xx, yy, zz, xy, yz, zx, and is positive in compression, so a tenth of the mean of the first three is a pressure in GPa. The unstrained cell's last point was:

```
DAV:  14    -0.296183190151E+03   -0.55443E-08   -0.31228E-08  2424   0.301E-03
   1 F= -.29618319E+03 E0= -.29618319E+03  d E =-.134570E-42  mag=     0.0000
  in kB      -4.50977    -4.50977    -5.66572     0.00227    -0.00000     0.00000
```

The levels, in eV, are:

```
on the mesh  k = 0.3333 0.3333 0.0000  spin 1  highest filled 1.7692  lowest empty 6.0723
on the mesh  k = 0.3333 0.0000 0.0000  spin 1  highest filled 1.7565  lowest empty 6.0704
at an edge   k = 0.5000 0.0000 0.0000  spin 1  highest filled 1.7670  lowest empty 6.0442
at an edge   k = 0.2500 0.2500 0.3333  spin 1  highest filled 1.7690  lowest empty 6.0661
at an edge   k = 0.5000 0.0000 0.0000  spin 2  highest filled 1.7670  lowest empty 6.0442
at an edge   k = 0.2500 0.2500 0.3333  spin 2  highest filled 1.7690  lowest empty 6.0661
```

The gap is 6.0442 − 1.7692 = 4.2750 eV.

### Under pressure

At each pressure the cell and the atoms relax to the least enthalpy, E + PV. The cell keeps its atoms and whatever symmetry it has, so a transition that needs a larger or less symmetric one would not show. Space groups are those found within 0.01 Å.

At a target of 2.00 GPa the points were:

```
point 1
DAV:  26    -0.296111302641E+03    0.11792E-06   -0.26699E-07  2968   0.652E-03
   1 F= -.29611130E+03 E0= -.29611130E+03  d E =-.375505E-33  mag=     0.0000
  in kB      13.19177    13.19177    12.80979     0.00270    -0.00000     0.00000
  largest force 27.3 meV/Å
point 2
DAV:   9    -0.296112265129E+03   -0.27515E-06   -0.10520E-05  4176   0.210E-02
   1 F= -.29611227E+03 E0= -.29611227E+03  d E =-.204524E-17  mag=     0.0000
  in kB      15.44441    15.44441    14.25511     0.00272    -0.00000     0.00000
  largest force 7.6 meV/Å
point 3
DAV:   9    -0.296110838504E+03    0.43754E-06   -0.13296E-06  2744   0.177E-02
   1 F= -.29611084E+03 E0= -.29611084E+03  d E =-.123973E-12  mag=     0.0000
  in kB      15.55867    15.55867    14.34290     0.00272    -0.00000     0.00000
  largest force 6.2 meV/Å
```

The last point's cell, positions and forces are:

```
  volume of cell :      400.99
      direct lattice vectors                 reciprocal lattice vectors
    -7.969572055  0.000000000  0.000000000    -0.125477252 -0.072444325  0.091448630
     3.984786028 -6.901851857  0.000000016     0.000000000 -0.144888650  0.045724315
     3.984786028  2.300617302  7.290067278     0.000000000  0.000000000  0.137172945

 POSITION                                       TOTAL-FORCE (eV/Angst)
 -----------------------------------------------------------------------------------
     -4.76153      0.86710      3.10496         0.002485     -0.004776      0.002977
      1.62984     -4.55715      3.10496         0.002893      0.004540      0.002977
     -0.85309     -3.21180      3.10496        -0.005378      0.000235      0.002977
     -4.14345     -0.69734      1.45237        -0.000342      0.000494     -0.002537
     -2.51698     -2.96485      1.45237         0.000599      0.000049     -0.002537
      2.67564     -3.23966      1.45237        -0.000257     -0.000543     -0.002537
      1.04872     -3.47602      5.35586        -0.000076     -0.000475     -0.000447
     -1.49883     -4.25562      5.35586         0.000449      0.000171     -0.000447
     -3.53468      0.82979      5.35586        -0.000373      0.000303     -0.000447
      0.17218     -1.60049      6.50140        -0.003367      0.000431     -0.004932
     -1.47216      0.65113      6.50140         0.002057      0.002700     -0.004932
      1.29998      0.94936      6.50140         0.001310     -0.003131     -0.004932
     -1.04872     -1.12522      1.93416         0.000076      0.000475      0.000447
      1.49883     -0.34561      1.93416        -0.000449     -0.000171      0.000447
      3.53468     -5.43102      1.93416         0.000373     -0.000303      0.000447
      1.47216     -5.25237      0.78862        -0.002057     -0.002700      0.004932
     -1.29998     -5.55059      0.78862        -0.001310      0.003131      0.004932
     -0.17218     -3.00074      0.78862         0.003367     -0.000431      0.004932
     -1.62984     -0.04408      4.18506        -0.002893     -0.004540     -0.002977
      0.85309     -1.38944      4.18506         0.005378     -0.000235     -0.002977
      4.76153     -5.46833      4.18506        -0.002485      0.004776     -0.002977
      4.14345     -3.90390      5.83765         0.000342     -0.000494      0.002537
      2.51698     -1.63638      5.83765        -0.000599     -0.000049      0.002537
     -2.67564     -1.36157      5.83765         0.000257      0.000543      0.002537
      5.15832     -4.89832      5.47520        -0.001379      0.000311      0.001219
     -2.32188      0.01455      5.47520         0.000420     -0.001350      0.001219
      1.14834     -2.01808      5.47520         0.000959      0.001039      0.001219
      2.32188     -4.61578      1.81482        -0.000420      0.001350     -0.001219
     -1.14834     -2.58315      1.81482        -0.000959     -0.001039     -0.001219
     -5.15832      0.29708      1.81482         0.001379     -0.000311     -0.001219
      3.98479     -2.30062      6.96989        -0.000000      0.000000      0.002252
     -3.98479     -2.30062      0.32013         0.000000     -0.000000     -0.002252
      0.00000      0.00000      3.12682         0.000000      0.000000      0.001968
      0.00000     -4.60123      4.16320        -0.000000     -0.000000     -0.001968
 -----------------------------------------------------------------------------------
    total drift:                               -0.000139     -0.000135      1.127306
```

The levels, in eV, are:

```
on the mesh  k = 0.3333 0.3333 0.0000  spin 1  highest filled 2.1161  lowest empty 6.5190
on the mesh  k = 0.3333 0.0000 0.0000  spin 2  highest filled 2.0995  lowest empty 6.5170
at an edge   k = 0.5000 0.0000 0.0000  spin 1  highest filled 2.1134  lowest empty 6.4944
at an edge   k = 0.2500 0.2500 0.3333  spin 1  highest filled 2.1147  lowest empty 6.5141
at an edge   k = 0.5000 0.0000 0.0000  spin 2  highest filled 2.1130  lowest empty 6.4941
at an edge   k = 0.2500 0.2500 0.3333  spin 2  highest filled 2.1143  lowest empty 6.5138
```

The gap is 6.4941 − 2.1161 = 4.3780 eV.

At a target of 5.00 GPa the points were:

```
point 1
DAV:  23    -0.295814798926E+03   -0.29774E-06   -0.57550E-07  2992   0.104E-02
   1 F= -.29581480E+03 E0= -.29581480E+03  d E =-.472111E-40  mag=     0.0000
  in kB      40.53870    40.53870    40.48876     0.00253    -0.00000     0.00000
  largest force 47.7 meV/Å
point 2
DAV:   9    -0.295799281139E+03   -0.94085E-06   -0.76748E-06  3864   0.229E-02
   1 F= -.29579928E+03 E0= -.29579928E+03  d E =-.273288E-24  mag=    -0.0000
  in kB      45.06295    45.06295    43.77280     0.00261    -0.00000     0.00000
  largest force 8.0 meV/Å
point 3
DAV:   8    -0.295792490495E+03   -0.10860E-06   -0.39676E-06  3056   0.237E-02
   1 F= -.29579249E+03 E0= -.29579249E+03  d E =-.252400E-15  mag=    -0.0000
  in kB      45.79144    45.79144    44.53855     0.00261    -0.00000     0.00000
  largest force 7.0 meV/Å
point 4
DAV:   9    -0.295795263273E+03    0.37986E-06   -0.15148E-06  2736   0.179E-02
   1 F= -.29579526E+03 E0= -.29579526E+03  d E =-.106668E-19  mag=    -0.0000
  in kB      45.20448    45.20448    44.07334     0.00260    -0.00000     0.00000
  largest force 8.1 meV/Å
```

The last point's cell, positions and forces are:

```
  volume of cell :      386.68
      direct lattice vectors                 reciprocal lattice vectors
    -7.858041072  0.000000000 -0.000000000    -0.127258179 -0.073472544  0.092196901
     3.929020536 -6.805263193  0.000000016    -0.000000000 -0.146945088  0.046098451
     3.929020536  2.268421081  7.230901035    -0.000000000  0.000000000  0.138295351

 POSITION                                       TOTAL-FORCE (eV/Angst)
 -----------------------------------------------------------------------------------
     -4.71178      0.84342      3.09483        -0.002641      0.006326     -0.000534
      1.62547     -4.50223      3.09483        -0.004158     -0.005450     -0.000534
     -0.84271     -3.14646      3.09483         0.006799     -0.000876     -0.000534
     -4.04141     -0.67609      1.43467         0.000839     -0.002059      0.004689
     -2.49383     -2.96726      1.43467        -0.002203      0.000303      0.004689
      2.60621     -3.16191      1.43467         0.001364      0.001756      0.004689
      1.08534     -3.45604      5.33302        -0.001786     -0.002255      0.000944
     -1.47868     -4.13731      5.33302         0.002846     -0.000420      0.000944
     -3.53569      0.78808      5.33302        -0.001060      0.002675      0.000944
      0.14349     -1.59840      6.44205         0.002849      0.000525      0.007611
     -1.45600      0.67494      6.44205        -0.000969     -0.002730      0.007611
      1.31251      0.92347      6.44205        -0.001879      0.002204      0.007611
     -1.08534     -1.08080      1.89783         0.001786      0.002255     -0.000944
      1.47868     -0.39953      1.89783        -0.002846      0.000420     -0.000944
      3.53569     -5.32493      1.89783         0.001060     -0.002675     -0.000944
      1.45600     -5.21178      0.78881         0.000969      0.002730     -0.007611
     -1.31251     -5.46031      0.78881         0.001879     -0.002204     -0.007611
     -0.14349     -2.93844      0.78881        -0.002849     -0.000525     -0.007611
     -1.62547     -0.03462      4.13603         0.004158      0.005450      0.000534
      0.84271     -1.39039      4.13603        -0.006799      0.000876      0.000534
      4.71178     -5.38026      4.13603         0.002641     -0.006326      0.000534
      4.04141     -3.86075      5.79619        -0.000839      0.002059     -0.004689
      2.49383     -1.56958      5.79619         0.002203     -0.000303     -0.004689
     -2.60621     -1.37493      5.79619        -0.001364     -0.001756     -0.004689
      5.08732     -4.81858      5.43301        -0.000094      0.000490     -0.000270
     -2.29967      0.00977      5.43301        -0.000377     -0.000326     -0.000270
      1.14137     -1.99646      5.43301         0.000471     -0.000164     -0.000270
      2.29967     -4.54661      1.79785         0.000377      0.000326      0.000270
     -1.14137     -2.54038      1.79785        -0.000471      0.000164      0.000270
     -5.08732      0.28173      1.79785         0.000094     -0.000490      0.000270
      3.92902     -2.26842      6.92051         0.000000     -0.000000     -0.001568
     -3.92902     -2.26842      0.31035        -0.000000      0.000000      0.001568
      0.00000      0.00000      3.08714        -0.000000     -0.000000     -0.001438
      0.00000     -4.53684      4.14372        -0.000000      0.000000      0.001438
 -----------------------------------------------------------------------------------
    total drift:                               -0.000002     -0.000001      1.014017
```

The levels, in eV, are:

```
on the mesh  k = 0.3333 0.3333 0.0000  spin 1  highest filled 2.5883  lowest empty 7.1086
on the mesh  k = 0.3333 0.3333 0.0000  spin 2  highest filled 2.5878  lowest empty 7.1082
at an edge   k = 0.5000 0.0000 0.0000  spin 1  highest filled 2.5838  lowest empty 7.0891
at an edge   k = 0.2500 0.2500 0.3333  spin 1  highest filled 2.5849  lowest empty 7.1062
at an edge   k = 0.5000 0.0000 0.0000  spin 2  highest filled 2.5834  lowest empty 7.0887
at an edge   k = 0.2500 0.2500 0.3333  spin 2  highest filled 2.5844  lowest empty 7.1058
```

The gap is 7.0887 − 2.5883 = 4.5004 eV.

At a target of 10.00 GPa the points were:

```
point 1
DAV:  30    -0.295004114651E+03    0.15730E-05   -0.22802E-07  2768   0.653E-03
   1 F= -.29500411E+03 E0= -.29500411E+03  d E =-.279897E-15  mag=     0.0000
  in kB      86.43217    86.43217    87.52568     0.00185     0.00000     0.00000
  largest force 76.7 meV/Å
point 2
DAV:  12    -0.294921873593E+03    0.41176E-06   -0.75929E-07  2776   0.140E-02
   1 F= -.29492187E+03 E0= -.29492187E+03  d E =-.621189E-20  mag=     0.0000
  in kB      95.28455    95.28455    94.05677     0.00188    -0.00000     0.00000
  largest force 10.3 meV/Å
point 3
DAV:   9    -0.294921277494E+03    0.10847E-05   -0.36319E-06  2960   0.173E-02
   1 F= -.29492128E+03 E0= -.29492128E+03  d E =-.922930E-18  mag=     0.0000
  in kB      95.46857    95.46857    94.16325     0.00189    -0.00000     0.00000
  largest force 12.6 meV/Å
point 4
DAV:   9    -0.294924360576E+03   -0.79927E-06   -0.15350E-06  2760   0.196E-02
   1 F= -.29492436E+03 E0= -.29492436E+03  d E =-.640514E-14  mag=     0.0000
  in kB      94.87050    94.87050    93.81207     0.00188    -0.00000     0.00000
  largest force 5.9 meV/Å
point 5
DAV:   7    -0.294926305454E+03   -0.51200E-06   -0.43479E-06  3144   0.197E-02
   1 F= -.29492631E+03 E0= -.29492631E+03  d E =-.158723E-11  mag=     0.0000
  in kB      94.69179    94.69179    93.58608     0.00188    -0.00000     0.00000
  largest force 6.8 meV/Å
```

The last point's cell, positions and forces are:

```
  volume of cell :      367.99
      direct lattice vectors                 reciprocal lattice vectors
    -7.712466106 -0.000000000 -0.000000000    -0.129660213 -0.074859359  0.093322706
     3.856233053 -6.679191574  0.000000016     0.000000000 -0.149718718  0.046661353
     3.856233053  2.226397208  7.143670554    -0.000000000  0.000000000  0.139984059

 POSITION                                       TOTAL-FORCE (eV/Angst)
 -----------------------------------------------------------------------------------
     -4.64332      0.81032      3.07704         0.000564     -0.001345      0.001189
      1.61990     -4.42639      3.07704         0.000883      0.001161      0.001189
     -0.83282     -3.06312      3.07704        -0.001447      0.000184      0.001189
     -3.91518     -0.65353      1.41429        -0.002194      0.000589      0.000678
     -2.46461     -2.96178      1.41429         0.001608      0.001605      0.000678
      2.52356     -3.06388      1.41429         0.000587     -0.002195      0.000678
      1.12439     -3.42872      5.29745        -0.001364      0.001322     -0.000503
     -1.44907     -3.99108      5.29745        -0.000463     -0.001842     -0.000503
     -3.53155      0.74061      5.29745         0.001827      0.000521     -0.000503
      0.11139     -1.59510      6.35876         0.001650      0.000334     -0.001231
     -1.43710      0.70108      6.35876        -0.000536     -0.001596     -0.001231
      1.32570      0.89402      6.35876        -0.001114      0.001262     -0.001231
     -1.12439     -1.02408      1.84617         0.001364     -0.001322      0.000503
      1.44907     -0.46171      1.84617         0.000463      0.001842      0.000503
      3.53155     -5.19340      1.84617        -0.001827     -0.000521      0.000503
      1.43710     -5.15388      0.78486         0.000536      0.001596      0.001231
     -1.32570     -5.34681      0.78486         0.001114     -0.001262      0.001231
     -0.11139     -2.85769      0.78486        -0.001650     -0.000334      0.001231
     -1.61990     -0.02641      4.06658        -0.000883     -0.001161     -0.001189
      0.83282     -1.38967      4.06658         0.001447     -0.000184     -0.001189
      4.64332     -5.26311      4.06658        -0.000564      0.001345     -0.001189
      3.91518     -3.79927      5.72933         0.002194     -0.000589     -0.000678
      2.46461     -1.49102      5.72933        -0.001608     -0.001605     -0.000678
     -2.52356     -1.38891      5.72933        -0.000587      0.002195     -0.000678
      4.99596     -4.71310      5.37057         0.000048      0.000653      0.002217
     -2.27255      0.00399      5.37057        -0.000590     -0.000285      0.002217
      1.13282     -1.97008      5.37057         0.000542     -0.000368      0.002217
      2.27255     -4.45679      1.77305         0.000590      0.000285     -0.002217
     -1.13282     -2.48271      1.77305        -0.000542      0.000368     -0.002217
     -4.99596      0.26031      1.77305        -0.000048     -0.000653     -0.002217
      3.85623     -2.22640      6.84638         0.000000      0.000000      0.001963
     -3.85623     -2.22640      0.29724        -0.000000     -0.000000     -0.001963
      0.00000      0.00000      3.03407         0.000000      0.000000      0.006802
     -0.00000     -4.45279      4.10955         0.000000     -0.000000     -0.006802
 -----------------------------------------------------------------------------------
    total drift:                               -0.000317     -0.000140      1.098255
```

The levels, in eV, are:

```
on the mesh  k = 0.3333 0.3333 0.0000  spin 1  highest filled 3.2653  lowest empty 7.9326
on the mesh  k = 0.3333 0.3333 0.0000  spin 2  highest filled 3.2649  lowest empty 7.9322
at an edge   k = 0.5000 0.0000 0.0000  spin 1  highest filled 3.2583  lowest empty 7.9228
at an edge   k = 0.2500 0.2500 0.3333  spin 1  highest filled 3.2593  lowest empty 7.9349
at an edge   k = 0.5000 0.0000 0.0000  spin 2  highest filled 3.2579  lowest empty 7.9225
at an edge   k = 0.2500 0.2500 0.3333  spin 2  highest filled 3.2589  lowest empty 7.9346
```

The gap is 7.9225 − 3.2653 = 4.6572 eV.

Together, the points are:

| pressure (GPa) | volume (Å³/atom) | energy (meV/atom) | a, b, c (Å) | space group | gap (eV) | cell's moment (μB) | largest atom's moment (μB) | Cr–O (Å) | Ga–O (Å) | S–O (Å) |
| --- | --- | --- | --- | --- | --- | --- | --- | --- | --- | --- |
| 0.000 | 12.127 | 0.00 | 8.0550, 8.0550, 22.0135 | R-3 | 4.275 | 0.00 | 2.46 | 1.9719 | 1.9519 | 1.4704 |
| 2.020 | 11.794 | 2.13 | 7.9696, 7.9696, 21.8702 | R-3 | 4.378 | 0.00 | 2.45 | 1.9619 | 1.9451 | 1.4686 |
| 5.008 | 11.373 | 11.41 | 7.8580, 7.8580, 21.6927 | R-3 | 4.500 | 0.00 | 2.43 | 1.9488 | 1.9370 | 1.4661 |
| 9.987 | 10.823 | 36.97 | 7.7125, 7.7125, 21.4310 | R-3 | 4.657 | 0.00 | 2.41 | 1.9304 | 1.9255 | 1.4622 |

By 9.99 GPa the crystal's lengths have changed by -3.72% on average, and its mean bond lengths by -2.10% for Cr–O, -1.35% for Ga–O and -0.56% for S–O. The columns of bonds follow the same pairs of atoms at every pressure, those that at rest are within 1.2 times an atom's nearest distance and under 1 Å longer than the sum of the covalent radii, or else under 1.1 times that sum, counting only a cation's distances to anions. No kind of bond shortens nearly as much as the cell, so the volume is lost largely by bending or from the spaces between the polyhedra.

The Birch–Murnaghan equation of third order is P = (3K/2)(x⁷ − x⁵)[1 + (3/4)(K′ − 4)(x² − 1)], with x = (V₀/V)^(1/3). With V₀ held at 12.127 Å³/atom, a fit to 4 points gives K = 67.4 ± 0.6 GPa and K′ = 4.64 ± 0.16, where the error bars are the standard errors of the fit. It returns the pressures 0.000 2.002 5.020 9.984 GPa, and misses none by more than 0.018. A single crystal under pressure has the same stress everywhere, so K should equal Reuss's bound from the elastic tensor, which is 67.3 GPa.

The parabola through the three points nearest to zero pressure gives the gap a slope of +55.0 ± 2.9 meV/GPa. Against the logarithm of the volume the slope, which is the gap's deformation potential, is -3.84 ± 0.11 eV. The error bar is the largest change as further points join the fit.

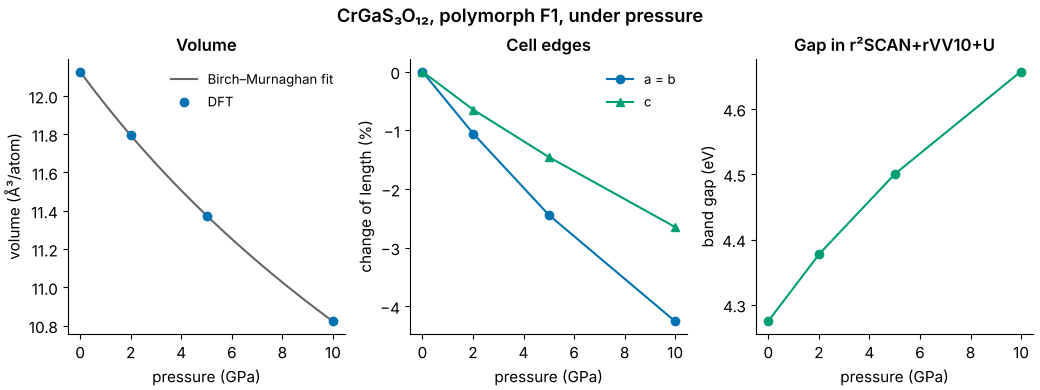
The volume of polymorph F1 against pressure (left), and the change in its cell's edges (middle) and its gap in DFT (right). That is the conventional R-3 cell of these runs, whose a, b and c at rest are 8.06, 8.06 and 22.01 Å. At 9.99 GPa the volume is 10.8% smaller than at rest.

### As a strained film

The (0 0 1) planes are the lattice's most widely spaced, with the normal (0.00, 0.00, 1.00), and are the one orientation tried for a film. That plane is stretched or squeezed equally in all directions, as a substrate would hold it, with a positive misfit for a stretch, while the atoms, the thickness and the tilt of the cell's third axis relax. The cell is bulk crystal, with no surface or interface.

At a misfit of -2.0% the points were:

```
point 1
DAV:  26    -0.296064217184E+03   -0.29007E-06   -0.74248E-07  2960   0.128E-02
   1 F= -.29606422E+03 E0= -.29606422E+03  d E =-.174748E-20  mag=    -0.0000
  in kB      13.37511    13.37511    -8.53335     0.00258     0.00000    -0.00000
  largest force 42.2 meV/Å
point 2
DAV:  13    -0.296065313379E+03    0.16251E-05   -0.88554E-07  2776   0.127E-02
   1 F= -.29606531E+03 E0= -.29606531E+03  d E =-.344789E-12  mag=     0.0000
  in kB      16.79947    16.79947    -6.11185     0.00263     0.00000    -0.00000
  largest force 18.2 meV/Å
point 3
DAV:   9    -0.296066422134E+03   -0.12592E-05   -0.16694E-06  2736   0.173E-02
   1 F= -.29606642E+03 E0= -.29606642E+03  d E =-.252346E-54  mag=     0.0000
  in kB      17.21253    17.21253    -5.42642     0.00263     0.00000    -0.00000
  largest force 5.9 meV/Å
```

The last point's cell, positions and forces are:

```
  volume of cell :      402.93
      direct lattice vectors                 reciprocal lattice vectors
    -7.893918633  0.000000000 -0.000000000    -0.126679796 -0.073138614  0.089287465
     3.946959316 -6.836334072 -0.000000015    -0.000000000 -0.146277228  0.044643732
     3.946959316  2.278778007  7.466520292    -0.000000000 -0.000000000  0.133931197

 POSITION                                       TOTAL-FORCE (eV/Angst)
 -----------------------------------------------------------------------------------
     -4.68230      0.83642      3.15227        -0.002729      0.002443      0.003206
      1.61679     -4.47320      3.15227        -0.000751     -0.003585      0.003206
     -0.88145     -3.19955      3.15227         0.003480      0.001142      0.003206
     -4.09899     -0.69951      1.45284         0.005007     -0.001109     -0.001055
     -2.50326     -2.93675      1.45284        -0.003463     -0.003782     -0.001055
      2.65529     -3.20007      1.45284        -0.001543      0.004890     -0.001055
      1.05495     -3.45576      5.45219         0.003596     -0.001902     -0.001372
     -1.48166     -4.19484      5.45219        -0.000150      0.004065     -0.001372
     -3.52025      0.81427      5.45219        -0.003445     -0.002163     -0.001372
      0.15472     -1.59748      6.62413        -0.002448     -0.000567      0.002158
     -1.46082      0.66475      6.62413         0.000733      0.002404      0.002158
      1.30610      0.93274      6.62413         0.001715     -0.001836      0.002158
     -1.05495     -1.10179      2.01433        -0.003596      0.001902      0.001372
      1.48166     -0.36272      2.01433         0.000150     -0.004065      0.001372
      3.52025     -5.37182      2.01433         0.003445      0.002163      0.001372
      1.46082     -5.22230      0.84239        -0.000733     -0.002404     -0.002158
     -1.30610     -5.49029      0.84239        -0.001715      0.001836     -0.002158
     -0.15472     -2.96007      0.84239         0.002448      0.000567     -0.002158
     -1.61679     -0.08435      4.31425         0.000751      0.003585     -0.003206
      0.88145     -1.35801      4.31425        -0.003480     -0.001142     -0.003206
      4.68230     -5.39397      4.31425         0.002729     -0.002443     -0.003206
      4.09899     -3.85805      6.01369        -0.005007      0.001109      0.001055
      2.50326     -1.62080      6.01369         0.003463      0.003782      0.001055
     -2.65529     -1.35748      6.01369         0.001543     -0.004890      0.001055
      5.10543     -4.84221      5.60608         0.002074     -0.001241      0.001073
     -2.30620      0.00620      5.60608         0.000038      0.002416      0.001073
      1.14773     -2.00033      5.60608        -0.002111     -0.001176      0.001073
      2.30620     -4.56376      1.86044        -0.000038     -0.002416     -0.001073
     -1.14773     -2.55722      1.86044         0.002111      0.001176     -0.001073
     -5.10543      0.28465      1.86044        -0.002074      0.001241     -0.001073
      3.94696     -2.27878      7.18042        -0.000000     -0.000000      0.002001
     -3.94696     -2.27878      0.28610        -0.000000      0.000000     -0.002001
      0.00000     -0.00000      3.23240         0.000000      0.000000     -0.005928
      0.00000     -4.55756      4.23412         0.000000     -0.000000      0.005928
 -----------------------------------------------------------------------------------
    total drift:                               -0.000000      0.000000     -0.000000
```

The levels, in eV, are:

```
on the mesh  k = 0.3333 0.3333 0.0000  spin 1  highest filled 2.0541  lowest empty 6.4158
on the mesh  k = 0.3333 0.0000 0.0000  spin 1  highest filled 2.0319  lowest empty 6.4134
at an edge   k = 0.5000 0.0000 0.0000  spin 1  highest filled 2.0457  lowest empty 6.3886
at an edge   k = 0.2500 0.2500 0.3333  spin 1  highest filled 2.0495  lowest empty 6.4103
at an edge   k = 0.5000 0.0000 0.0000  spin 2  highest filled 2.0457  lowest empty 6.3886
at an edge   k = 0.2500 0.2500 0.3333  spin 2  highest filled 2.0495  lowest empty 6.4103
```

The gap is 6.3886 − 2.0541 = 4.3345 eV.

At a misfit of +2.0% the points were:

```
point 1
DAV:  22    -0.296081612997E+03   -0.76628E-06   -0.95376E-07  2984   0.123E-02
   1 F= -.29608161E+03 E0= -.29608161E+03  d E =-.129442E-15  mag=    -0.0000
  in kB     -17.47361   -17.47361    -2.36013     0.00201     0.00000     0.00000
  largest force 40.4 meV/Å
point 2
DAV:  15    -0.296079263512E+03   -0.81856E-06   -0.38697E-06  2880   0.228E-02
   1 F= -.29607926E+03 E0= -.29607926E+03  d E =-.147741E-17  mag=    -0.0000
  in kB     -29.59861   -29.59861    -7.93404     0.00185     0.00000     0.00000
  largest force 112.0 meV/Å
point 3
DAV:  12    -0.296089594616E+03   -0.66537E-06   -0.31425E-06  2976   0.235E-02
   1 F= -.29608959E+03 E0= -.29608959E+03  d E =-.549933E-20  mag=     0.0000
  in kB     -21.00157   -21.00157    -4.23233     0.00198     0.00000     0.00000
  largest force 24.8 meV/Å
point 4
DAV:  12    -0.296092834658E+03    0.14783E-05   -0.12299E-06  2784   0.191E-02
   1 F= -.29609283E+03 E0= -.29609283E+03  d E =-.110788E-12  mag=    -0.0000
  in kB     -23.30618   -23.30618    -5.61025     0.00195     0.00000     0.00000
  largest force 10.1 meV/Å
point 5
DAV:   7    -0.296093045119E+03    0.10972E-05   -0.65171E-06  3824   0.209E-02
   1 F= -.29609305E+03 E0= -.29609305E+03  d E =-.643193E-11  mag=    -0.0000
  in kB     -24.25945   -24.25945    -5.90991     0.00194     0.00000     0.00000
  largest force 8.1 meV/Å
```

The last point's cell, positions and forces are:

```
  volume of cell :      421.67
      direct lattice vectors                 reciprocal lattice vectors
    -8.216119388 -0.000000000 -0.000000000    -0.121711961 -0.070270433  0.092428343
     4.108059694 -7.115368110  0.000000017     0.000000000 -0.140540866  0.046214172
     4.108059694  2.371789387  7.212794760    -0.000000000  0.000000000  0.138642514

 POSITION                                       TOTAL-FORCE (eV/Angst)
 -----------------------------------------------------------------------------------
     -4.90056      0.91923      3.07553         0.001881     -0.001112      0.000070
      1.65420     -4.70363      3.07553         0.000023      0.002185      0.000070
     -0.86170     -3.33097      3.07553        -0.001904     -0.001073      0.000070
     -4.36178     -0.73997      1.47831        -0.003240      0.003289     -0.000529
     -2.56801     -2.96797      1.47831         0.004468      0.001161     -0.000529
      2.82172     -3.40742      1.47831        -0.001229     -0.004450     -0.000529
      0.97389     -3.52451      5.29549         0.000561      0.001050     -0.000401
     -1.54269     -4.50970      5.29549        -0.001189     -0.000039     -0.000401
     -3.53926      0.91884      5.29549         0.000629     -0.001011     -0.000401
      0.24349     -1.60557      6.47118        -0.000764     -0.001052     -0.001190
     -1.51221      0.59191      6.47118        -0.000529      0.001187     -0.001190
      1.26871      1.01365      6.47118         0.001293     -0.000136     -0.001190
     -0.97389     -1.21907      1.91725        -0.000561     -0.001050      0.000401
      1.54269     -0.23388      1.91725         0.001189      0.000039      0.000401
      3.53926     -5.66242      1.91725        -0.000629      0.001011      0.000401
      1.51221     -5.33549      0.74157         0.000529     -0.001187      0.001190
     -1.26871     -5.75723      0.74157        -0.001293      0.000136      0.001190
     -0.24349     -3.13801      0.74157         0.000764      0.001052      0.001190
     -1.65420     -0.03995      4.13721        -0.000023     -0.002185     -0.000070
      0.86170     -1.41260      4.13721         0.001904      0.001073     -0.000070
      4.90056     -5.66281      4.13721        -0.001881      0.001112     -0.000070
      4.36178     -4.00360      5.73443         0.003240     -0.003289      0.000529
      2.56801     -1.77561      5.73443        -0.004468     -0.001161      0.000529
     -2.82172     -1.33616      5.73443         0.001229      0.004450      0.000529
      5.32094     -5.06963      5.41341        -0.001867      0.001854      0.001742
     -2.37811      0.02752      5.41341        -0.000672     -0.002544      0.001742
      1.16522     -2.07326      5.41341         0.002539      0.000690      0.001742
      2.37811     -4.77110      1.79933         0.000672      0.002544     -0.001742
     -1.16522     -2.67032      1.79933        -0.002539     -0.000690     -0.001742
     -5.32094      0.32605      1.79933         0.001867     -0.001854     -0.001742
      4.10806     -2.37179      6.85469         0.000000     -0.000000     -0.008070
     -4.10806     -2.37179      0.35805         0.000000      0.000000      0.008070
      0.00000      0.00000      3.09670        -0.000000      0.000000      0.000551
     -0.00000     -4.74358      4.11604         0.000000     -0.000000     -0.000551
 -----------------------------------------------------------------------------------
    total drift:                                0.000003     -0.001558      1.226484
```

The levels, in eV, are:

```
on the mesh  k = 0.3333 0.0000 0.3333  spin 1  highest filled 1.5022  lowest empty 5.7326
on the mesh  k = 0.3333 0.0000 0.0000  spin 2  highest filled 1.4940  lowest empty 5.7231
at an edge   k = 0.5000 0.0000 0.0000  spin 1  highest filled 1.5009  lowest empty 5.6938
at an edge   k = 0.2500 0.2500 0.3333  spin 1  highest filled 1.5032  lowest empty 5.7177
at an edge   k = 0.5000 0.0000 0.0000  spin 2  highest filled 1.5004  lowest empty 5.6933
at an edge   k = 0.2500 0.2500 0.3333  spin 2  highest filled 1.5028  lowest empty 5.7172
```

The gap is 5.6933 − 1.5032 = 4.1901 eV.

The stress that the unstrained cell keeps does work on any strain, which would favour one sign. So the strain energy is the energy less V₀ σ₀:ε, where ε is the whole strain of the relaxed cell. Together, the points are:

| misfit (%) | energy (meV/atom) | strain energy (meV/atom) | from the elastic tensor (meV/atom) | mean tension in the plane (GPa) | strain along the normal (%) | space group | gap (eV) | cell's moment (μB) | largest atom's moment (μB) |
| --- | --- | --- | --- | --- | --- | --- | --- | --- | --- |
| -2.0 | 3.43 | 3.13 | 3.02 | -2.185 | 1.75 | R-3 | 4.335 | 0.00 | 2.46 |
| 0.0 | 0.00 | 0.00 | 0.00 | 0.000 | 0.00 | R-3 | 4.275 | 0.00 | 2.46 |
| 2.0 | 2.65 | 2.95 | 3.02 | 1.987 | -1.70 | R-3 | 4.190 | 0.00 | 2.46 |

The elastic tensor gives this plane a biaxial modulus M of 99.8 GPa, an energy of M e² per volume, and a strain along the normal of -0.87 e. The strain energies depart from that as the response stops being linear.

A strain can split a band edge or change which band it is, so the gap's slope is given for each side, from the unstrained point and the nearest other. For each 1% by which the misfit rises it is -30 meV when squeezed and -42 meV when stretched.

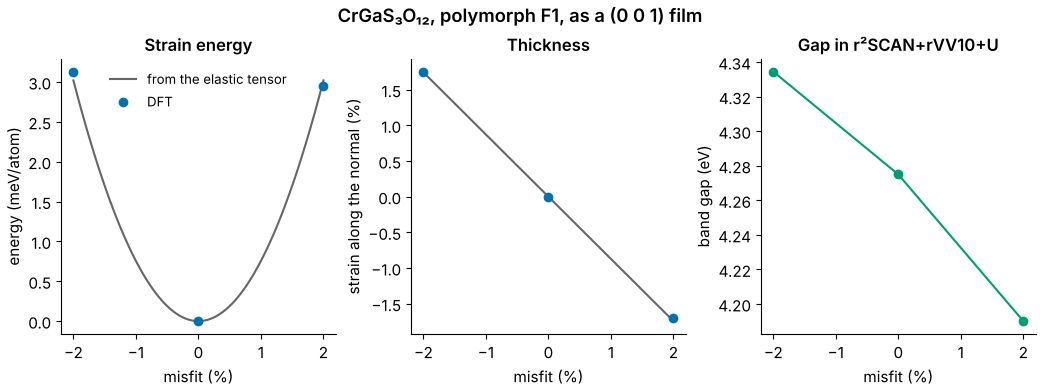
The strain energy of polymorph F1 when its (0 0 1) plane is stretched or squeezed equally in all directions (left), and its strain along the normal (middle) and its gap in DFT (right). The grey lines are what the elastic tensor predicts.

### How far to trust it

The error bars are those of the fits, and leave out the functional's error and the effect of temperature. These runs follow this polymorph alone, in its own cell and symmetry, so they would miss most transitions. These gaps are those of r²SCAN+rVV10+U, which are usually too small, so their changes mean more than their sizes.
